# Piezoelectricity, polarisation and second harmonics: CaAlSClO, polymorph S2

The nominal charges in CaAlSClO are Ca +2, Al +3, S -2, Cl -1 and O -2.

## Strained cells

The point group 1 has no inversion centre, so a strain can polarise the crystal. The relaxed cell was strained in each of the six ways, in both senses, with the atoms held at their fractional places. Each cell gave its polarisation as a Berry phase, its stress and its forces, in r²SCAN+rVV10 in our DFT code, on a mesh of 4×3×2 k-points. Shears are engineering strains, and a positive stress is a tension. The phases are along the cell's three vectors, in cycles, and only their changes mean anything. For each cell our DFT code printed the axis, the mesh, and the electronic, ionic and total phases, and returned the stress in GPa, as xx, yy, zz, yz, xz and xy, and the forces in eV/Å:

```
strain xx +1%
b1 4×3×2 0.68356923 185.79932130 186.48289052
b2 4×3×2 0.63031451 193.93393802 194.56425254
b3 4×3×2 0.39747300 195.59557611 195.99304911
stress 1.4188 0.4211 0.3740 0.0358 0.0164 -0.0465
O1 0.06170 0.10835 -0.03587
O2 0.04280 0.08333 0.05392
O3 -0.01444 0.04286 -0.03742
O4 0.04083 0.02719 0.04033
O5 0.00728 0.08366 -0.06031
O6 0.08089 0.08309 0.05616
O7 0.07412 0.03992 -0.04545
O8 0.00178 0.03173 0.02109
O9 0.08132 0.06498 -0.06442
O10 0.06259 0.07688 0.05704
O11 0.00621 0.03531 -0.02449
O12 0.04723 0.04890 0.04619
Al1 -0.10901 -0.06278 -0.10408
Al2 -0.02807 -0.05041 0.14782
Al3 0.04280 -0.03599 -0.11184
Al4 -0.14379 -0.05903 0.08563
Al5 -0.13603 -0.07181 -0.08510
Al6 0.05577 -0.07008 0.10070
Al7 -0.00278 -0.07103 -0.13362
Al8 -0.11830 -0.04883 0.10092
Al9 -0.11190 -0.05752 -0.10212
Al10 0.03452 -0.05881 0.08082
Al11 0.03711 -0.05265 -0.13669
Al12 -0.12501 -0.05657 0.10995
S1 0.04230 -0.03059 -0.02022
S2 -0.03087 0.02631 0.04082
S3 0.02417 -0.02004 -0.04381
S4 -0.00129 0.01334 0.01629
S5 -0.00944 -0.01652 -0.01864
S6 -0.02529 -0.01305 0.04676
S7 0.00383 -0.01739 -0.01362
S8 0.04566 -0.00185 0.03485
S9 0.07907 0.01370 0.01520
S10 0.01810 0.00786 0.04832
S11 -0.03070 -0.01172 -0.06719
S12 0.00512 0.00607 0.00819
Cl1 0.02807 -0.01642 0.01934
Cl2 -0.00922 -0.01912 -0.01565
Cl3 -0.02836 0.01916 -0.01729
Cl4 -0.00944 0.01557 0.01250
Cl5 0.00914 0.01850 0.01606
Cl6 0.01124 -0.01669 -0.01036
Cl7 -0.06096 -0.01045 -0.01200
Cl8 -0.01537 -0.01564 -0.02405
Cl9 0.01842 0.01733 0.02081
Cl10 0.05806 0.00981 0.01013
Cl11 -0.01472 0.00870 -0.00116
Cl12 0.01607 -0.01149 -0.00088
Ca1 -0.00541 0.00401 -0.02849
Ca2 -0.01134 0.01006 0.01300
Ca3 -0.01710 0.00722 -0.00978
Ca4 0.01628 -0.00657 0.00849
Ca5 0.02178 -0.00674 -0.01568
Ca6 -0.00039 0.01514 0.03892
Ca7 -0.01440 0.00638 -0.02714
Ca8 0.00106 -0.00288 0.02819
Ca9 -0.00301 -0.01560 -0.03835
Ca10 -0.01377 0.01533 0.01040
Ca11 0.01159 -0.00561 -0.01266
Ca12 0.00347 -0.00685 0.02954

strain xx -1%
b1 4×3×2 0.67743080 185.79932130 186.47675210
b2 4×3×2 0.62379028 193.93393802 194.55772830
b3 4×3×2 0.39706333 195.59557611 195.99263944
stress -1.4996 -0.4479 -0.4003 -0.0407 -0.0187 0.0467
O1 -0.08300 -0.11752 0.04254
O2 -0.05348 -0.09252 -0.06060
O3 0.01545 -0.04092 0.03593
O4 -0.04386 -0.02585 -0.04673
O5 -0.02179 -0.09219 0.06505
O6 -0.09709 -0.09387 -0.06213
O7 -0.08786 -0.03881 0.05824
O8 -0.00663 -0.03477 -0.03044
O9 -0.09732 -0.07273 0.07245
O10 -0.07923 -0.08661 -0.06352
O11 -0.00894 -0.04017 0.02904
O12 -0.06035 -0.05147 -0.05307
Al1 0.12087 0.07015 0.11228
Al2 0.03022 0.05529 -0.15806
Al3 -0.04289 0.04008 0.11935
Al4 0.16882 0.06395 -0.08641
Al5 0.15959 0.07616 0.08216
Al6 -0.05387 0.07561 -0.10168
Al7 0.01447 0.07573 0.14077
Al8 0.13472 0.05956 -0.10404
Al9 0.13124 0.06480 0.10667
Al10 -0.03220 0.06028 -0.08136
Al11 -0.03700 0.05888 0.14417
Al12 0.14607 0.06153 -0.11428
S1 -0.04498 0.03403 0.01991
S2 0.03188 -0.02863 -0.04218
S3 -0.02517 0.02151 0.04491
S4 0.00283 -0.01599 -0.01706
S5 0.00917 0.01641 0.01834
S6 0.02722 0.01194 -0.04690
S7 -0.00761 0.01440 0.01509
S8 -0.04768 -0.00234 -0.03525
S9 -0.08012 -0.01530 -0.01920
S10 -0.01918 -0.00907 -0.04910
S11 0.03127 0.01367 0.07006
S12 -0.00386 -0.00516 -0.00731
Cl1 -0.02706 0.01726 -0.02096
Cl2 0.00558 0.01862 0.02114
Cl3 0.02661 -0.01867 0.02052
Cl4 0.00844 -0.01728 -0.01088
Cl5 -0.00616 -0.01738 -0.02136
Cl6 -0.00926 0.01653 0.01029
Cl7 0.05969 0.01246 0.01095
Cl8 0.01546 0.01729 0.02350
Cl9 -0.01779 -0.01748 -0.02490
Cl10 -0.05771 -0.01208 -0.01007
Cl11 0.01437 -0.01231 0.00306
Cl12 -0.01523 0.01587 -0.00142
Ca1 0.00618 -0.00326 0.02665
Ca2 0.01042 -0.01314 -0.01118
Ca3 0.02038 -0.00214 0.00674
Ca4 -0.02081 0.00330 -0.00716
Ca5 -0.01999 0.00435 0.01739
Ca6 0.00438 -0.01408 -0.03941
Ca7 0.01366 -0.00818 0.02779
Ca8 -0.00421 0.00065 -0.02867
Ca9 0.00110 0.01718 0.03945
Ca10 0.01478 -0.01569 -0.01025
Ca11 -0.01025 0.00957 0.01101
Ca12 -0.00229 0.00852 -0.02989

strain yy +1%
b1 4×3×2 0.67359976 185.79932130 186.47292106
b2 4×3×2 0.62704654 193.93393802 194.56098456
b3 4×3×2 0.39705997 195.59557611 195.99263608
stress 0.4228 1.3606 0.3422 0.0096 0.0037 -0.0292
O1 -0.06880 0.02431 0.04365
O2 -0.06487 0.02244 -0.02087
O3 -0.11238 -0.00457 0.03532
O4 -0.07607 -0.03364 -0.06399
O5 -0.05854 -0.01321 0.03790
O6 -0.06149 -0.04013 -0.04096
O7 -0.09630 -0.00464 0.09024
O8 -0.09562 -0.02446 -0.06004
O9 -0.05469 0.00079 0.01302
O10 -0.04686 -0.00643 -0.02585
O11 -0.08920 -0.01057 0.05730
O12 -0.11341 -0.01629 -0.06600
Al1 0.08398 -0.08382 -0.10246
Al2 0.07021 0.08945 0.10083
Al3 0.08487 0.11693 -0.09299
Al4 0.03729 -0.05887 0.11821
Al5 0.06076 -0.03391 -0.09694
Al6 0.10466 0.06072 0.10107
Al7 0.09224 0.07609 -0.11008
Al8 0.05484 -0.04985 0.10324
Al9 0.05891 -0.03191 -0.12652
Al10 0.09885 0.09704 0.09061
Al11 0.07038 0.08207 -0.09448
Al12 0.09471 -0.03428 0.15131
S1 0.01710 -0.02690 -0.03533
S2 -0.00970 0.01572 0.01012
S3 0.02077 -0.01242 -0.00184
S4 -0.01482 -0.00673 0.01997
S5 -0.02132 0.00373 -0.03557
S6 0.00194 -0.06745 0.01029
S7 -0.00762 -0.01903 0.00620
S8 0.03165 -0.00389 0.04153
S9 -0.00591 0.02768 -0.07042
S10 0.02594 -0.01582 0.00633
S11 -0.02186 -0.00291 -0.02982
S12 0.01195 -0.01039 0.02914
Cl1 0.00963 -0.00688 0.00051
Cl2 -0.00859 -0.06932 0.01582
Cl3 -0.01047 0.00813 0.00089
Cl4 -0.01433 0.00828 0.00679
Cl5 0.01028 0.06945 -0.01583
Cl6 0.01317 -0.00963 -0.00487
Cl7 -0.00841 -0.01305 -0.00555
Cl8 -0.02088 -0.02570 -0.04229
Cl9 0.01938 0.02604 0.04189
Cl10 0.00812 0.01367 0.00405
Cl11 -0.00505 -0.00152 0.01091
Cl12 0.00520 -0.00050 -0.00797
Ca1 0.00157 0.01010 0.02043
Ca2 0.00205 -0.01366 0.04115
Ca3 0.02190 -0.00925 -0.01032
Ca4 -0.02169 0.00994 0.00770
Ca5 -0.02056 -0.00331 -0.05629
Ca6 0.00280 -0.01427 0.02459
Ca7 0.01870 -0.00873 -0.00269
Ca8 -0.00391 -0.01204 -0.02149
Ca9 -0.00311 0.01137 -0.02684
Ca10 0.02497 -0.00379 0.06294
Ca11 -0.00378 0.01557 -0.03568
Ca12 -0.01861 0.01425 -0.00001

strain yy -1%
b1 4×3×2 0.68686485 185.79932130 186.48618614
b2 4×3×2 0.62683643 193.93393802 194.56077445
b3 4×3×2 0.39747670 195.59557611 195.99305281
stress -0.4462 -1.4484 -0.3635 -0.0057 -0.0083 0.0304
O1 0.06970 -0.02026 -0.04592
O2 0.07161 -0.02104 0.02563
O3 0.12993 0.01703 -0.04654
O4 0.08964 0.04475 0.07072
O5 0.05914 0.01892 -0.04587
O6 0.06769 0.04649 0.04704
O7 0.10464 0.01402 -0.09413
O8 0.10593 0.02979 0.06343
O9 0.05932 0.00144 -0.01580
O10 0.04821 0.00852 0.03039
O11 0.10163 0.01589 -0.06435
O12 0.12271 0.02586 0.07405
Al1 -0.09826 0.09048 0.11139
Al2 -0.08259 -0.10408 -0.10714
Al3 -0.09332 -0.13359 0.09654
Al4 -0.04096 0.06054 -0.12328
Al5 -0.06676 0.03642 0.09717
Al6 -0.11141 -0.07475 -0.10102
Al7 -0.09437 -0.09163 0.11532
Al8 -0.06202 0.05922 -0.10781
Al9 -0.06638 0.03551 0.13422
Al10 -0.10338 -0.11825 -0.09044
Al11 -0.07964 -0.09568 0.09858
Al12 -0.10396 0.03390 -0.16021
S1 -0.01929 0.03056 0.03463
S2 0.01065 -0.01813 -0.01054
S3 -0.02124 0.01247 0.00101
S4 0.01664 0.00601 -0.01895
S5 0.02124 -0.00533 0.03454
S6 -0.00167 0.06694 -0.01064
S7 0.00711 0.01445 -0.00392
S8 -0.03512 0.00195 -0.04059
S9 0.00768 -0.02978 0.06961
S10 -0.02738 0.01604 -0.00601
S11 0.02431 0.00237 0.03109
S12 -0.01376 0.01297 -0.02949
Cl1 -0.00949 0.00685 -0.00044
Cl2 0.00713 0.07168 -0.01424
Cl3 0.00972 -0.00676 0.00061
Cl4 0.01225 -0.00727 -0.00577
Cl5 -0.00953 -0.07128 0.01448
Cl6 -0.00989 0.00692 0.00553
Cl7 0.00610 0.01492 0.00300
Cl8 0.02543 0.02649 0.04328
Cl9 -0.02288 -0.02538 -0.04774
Cl10 -0.00684 -0.01578 -0.00249
Cl11 0.00249 0.00105 -0.01016
Cl12 -0.00209 0.00184 0.00654
Ca1 -0.00210 -0.01032 -0.02669
Ca2 -0.00434 0.01160 -0.04389
Ca3 -0.02201 0.01570 0.00607
Ca4 0.02051 -0.01467 -0.00512
Ca5 0.02489 0.00322 0.06163
Ca6 -0.00021 0.01697 -0.02389
Ca7 -0.02245 0.00745 0.00085
Ca8 0.00186 0.01100 0.02563
Ca9 0.00240 -0.01112 0.02703
Ca10 -0.02589 0.00246 -0.06743
Ca11 0.00645 -0.01243 0.03819
Ca12 0.02220 -0.01318 0.00231

strain zz +1%
b1 4×3×2 0.68229613 185.79932130 186.48161743
b2 4×3×2 0.62518865 193.93393802 194.55912667
b3 4×3×2 0.39728169 195.59557611 195.99285780
stress 0.3756 0.3419 1.5614 0.0165 0.0105 0.0225
O1 -0.01125 -0.04283 0.10146
O2 -0.00573 -0.02017 -0.04232
O3 0.04159 0.00212 -0.09702
O4 0.01753 0.01046 0.01679
O5 -0.01559 -0.03011 0.04977
O6 -0.02902 -0.02902 -0.02085
O7 0.01873 0.00477 -0.02030
O8 0.03082 0.00256 0.03843
O9 -0.00631 -0.01342 0.02042
O10 -0.01611 -0.02606 -0.03923
O11 0.02821 0.00885 -0.04141
O12 0.03615 0.03307 0.03564
Al1 -0.01186 0.08963 0.14048
Al2 -0.06866 -0.01860 -0.13863
Al3 -0.10093 -0.02699 0.11978
Al4 0.06154 0.08754 -0.13296
Al5 0.08114 0.13220 0.11777
Al6 -0.10627 0.00416 -0.15259
Al7 -0.08793 0.01725 0.16486
Al8 -0.00175 0.09960 -0.08573
Al9 0.04326 0.09593 0.14212
Al10 -0.14524 -0.06247 -0.10731
Al11 -0.05778 -0.03467 0.13756
Al12 0.02065 0.06585 -0.19837
S1 0.03016 -0.01531 0.23850
S2 0.01781 -0.04962 -0.23432
S3 -0.04813 -0.06540 0.19441
S4 0.08252 0.01002 -0.18060
S5 0.08458 -0.00851 0.20814
S6 -0.06412 -0.10761 -0.22430
S7 0.01109 -0.06835 0.20289
S8 0.04332 -0.03531 -0.23240
S9 0.11119 0.06643 0.21221
S10 -0.02887 -0.05939 -0.20958
S11 0.00761 -0.04157 0.26117
S12 0.04088 0.02125 -0.24551
Cl1 0.01900 -0.00877 0.06815
Cl2 -0.01958 -0.03089 -0.04295
Cl3 -0.01694 0.01191 -0.06535
Cl4 -0.01034 0.00429 0.02037
Cl5 0.02203 0.03196 0.04409
Cl6 0.01087 -0.00410 -0.01734
Cl7 -0.02966 -0.00904 0.04379
Cl8 0.00924 0.00724 -0.05627
Cl9 -0.00928 -0.00751 0.05598
Cl10 0.03048 0.00746 -0.04471
Cl11 -0.01625 0.00123 0.02650
Cl12 0.01800 -0.00163 -0.02570
Ca1 -0.00723 -0.01225 -0.03666
Ca2 -0.01554 -0.00175 -0.00865
Ca3 -0.00238 0.02075 -0.00757
Ca4 0.00250 -0.01986 0.00478
Ca5 0.00269 0.01933 0.02275
Ca6 0.00842 -0.00209 0.00914
Ca7 0.00250 -0.00659 -0.02116
Ca8 0.00379 0.01197 0.03193
Ca9 -0.00877 0.00374 -0.00473
Ca10 -0.00321 -0.02276 -0.02369
Ca11 0.01341 0.00297 0.00944
Ca12 -0.00697 0.00812 0.01891

strain zz -1%
b1 4×3×2 0.67835112 185.79932130 186.47767241
b2 4×3×2 0.62886378 193.93393802 194.56280180
b3 4×3×2 0.39725707 195.59557611 195.99283318
stress -0.3986 -0.3638 -1.6608 -0.0172 -0.0153 -0.0268
O1 0.00647 0.04866 -0.10523
O2 0.00731 0.02255 0.04689
O3 -0.04123 0.00320 0.09704
O4 -0.01649 -0.00682 -0.01996
O5 0.01105 0.03403 -0.05581
O6 0.03004 0.03011 0.02241
O7 -0.02352 0.00034 0.02735
O8 -0.03508 -0.00311 -0.04689
O9 0.00654 0.01508 -0.02283
O10 0.01373 0.02851 0.04372
O11 -0.02937 -0.01125 0.04518
O12 -0.04205 -0.03240 -0.03695
Al1 0.00715 -0.09776 -0.16019
Al2 0.07163 0.01773 0.16219
Al3 0.11283 0.02675 -0.13747
Al4 -0.06297 -0.09941 0.15560
Al5 -0.08483 -0.14673 -0.13622
Al6 0.12040 -0.00535 0.17888
Al7 0.10418 -0.02321 -0.18850
Al8 0.00303 -0.10570 0.10290
Al9 -0.04603 -0.10495 -0.16461
Al10 0.16296 0.06136 0.12174
Al11 0.06323 0.03883 -0.16195
Al12 -0.02187 -0.07343 0.22731
S1 -0.03522 0.01853 -0.26636
S2 -0.01992 0.05508 0.25933
S3 0.05401 0.07314 -0.21637
S4 -0.09122 -0.01266 0.20051
S5 -0.09577 0.00783 -0.23105
S6 0.07092 0.11522 0.24125
S7 -0.01425 0.07170 -0.22033
S8 -0.04984 0.03569 0.25789
S9 -0.11976 -0.07285 -0.23060
S10 0.03246 0.06601 0.23185
S11 -0.00764 0.04719 -0.28911
S12 -0.04609 -0.02262 0.27287
Cl1 -0.02033 0.00942 -0.07355
Cl2 0.01975 0.03120 0.04971
Cl3 0.01746 -0.01142 0.07236
Cl4 0.00948 -0.00484 -0.01865
Cl5 -0.02287 -0.03180 -0.05057
Cl6 -0.00895 0.00269 0.01718
Cl7 0.02970 0.01034 -0.05009
Cl8 -0.00929 -0.00775 0.05574
Cl9 0.01027 0.00972 -0.06028
Cl10 -0.03174 -0.00874 0.04993
Cl11 0.01653 -0.00258 -0.02421
Cl12 -0.01788 0.00366 0.02296
Ca1 0.00750 0.01443 0.03744
Ca2 0.01570 -0.00098 0.01309
Ca3 0.00339 -0.01674 0.00323
Ca4 -0.00481 0.01764 -0.00208
Ca5 -0.00064 -0.02268 -0.02669
Ca6 -0.00564 0.00435 -0.00497
Ca7 -0.00448 0.00563 0.02165
Ca8 -0.00660 -0.01550 -0.03419
Ca9 0.00790 -0.00345 0.00095
Ca10 0.00502 0.02424 0.02924
Ca11 -0.01296 0.00090 -0.01396
Ca12 0.00868 -0.00706 -0.01871

strain yz +2%
b1 4×3×2 0.67874473 185.79932130 186.47806603
b2 4×3×2 0.62520635 193.93393802 194.55914437
b3 4×3×2 0.39432794 195.59557611 195.98990405
stress 0.0629 -0.0035 0.0107 0.8053 0.0477 0.0090
O1 0.05794 0.11563 -0.10328
O2 -0.06279 -0.05903 -0.04998
O3 -0.01644 0.08749 -0.01379
O4 0.01342 -0.13944 0.00936
O5 0.05794 0.11367 -0.08879
O6 -0.08408 -0.08329 -0.05824
O7 -0.00763 0.19413 -0.00426
O8 0.00395 -0.13265 -0.00089
O9 0.07909 0.05835 -0.04386
O10 -0.03911 -0.06055 -0.05776
O11 -0.03307 0.12938 0.02231
O12 0.07039 -0.14666 0.05960
Al1 -0.05374 -0.22818 0.19785
Al2 -0.00646 0.19174 -0.02494
Al3 0.01443 -0.18493 -0.03299
Al4 0.02651 0.23429 0.20074
Al5 0.00028 -0.21205 0.27654
Al6 0.01495 0.18180 0.00882
Al7 -0.03443 -0.21002 0.05846
Al8 0.03701 0.21721 0.21879
Al9 -0.05001 -0.27191 0.20610
Al10 -0.03970 0.15210 -0.09419
Al11 0.02879 -0.18326 -0.07673
Al12 0.02208 0.29868 0.14726
S1 -0.02416 -0.01321 -0.03594
S2 0.03922 -0.02233 -0.10030
S3 0.01864 0.03177 -0.15418
S4 -0.01637 0.00366 0.03804
S5 0.01513 -0.02144 -0.01406
S6 -0.11933 -0.00900 -0.23819
S7 -0.02622 0.04321 -0.14148
S8 -0.02189 0.03595 -0.06793
S9 0.12583 -0.08761 0.13561
S10 -0.01662 -0.02792 -0.12621
S11 0.03666 -0.02669 -0.09783
S12 0.00699 0.01095 0.03852
Cl1 0.00556 -0.00315 -0.01311
Cl2 0.03632 0.03068 -0.04636
Cl3 -0.00882 0.00505 0.02541
Cl4 -0.03866 0.01839 0.01996
Cl5 -0.03571 -0.03111 0.05655
Cl6 0.03808 -0.02030 -0.01093
Cl7 -0.04723 -0.00677 -0.01228
Cl8 -0.00181 -0.07731 0.01944
Cl9 0.00348 0.07944 -0.02072
Cl10 0.04830 0.00339 0.01390
Cl11 0.01345 0.02862 0.00614
Cl12 -0.01207 -0.02266 -0.00107
Ca1 0.03159 0.05752 -0.04416
Ca2 -0.00409 0.08956 0.00047
Ca3 -0.06354 -0.00081 0.03310
Ca4 0.06293 0.00158 -0.04780
Ca5 0.02783 -0.10496 0.04430
Ca6 -0.00271 0.03936 -0.00623
Ca7 -0.00886 0.01137 -0.01329
Ca8 -0.03777 -0.05787 0.03713
Ca9 -0.00020 -0.04078 0.00642
Ca10 -0.03049 0.11507 -0.04858
Ca11 0.00055 -0.07964 0.00022
Ca12 0.00669 -0.01454 0.00933

strain yz -2%
b1 4×3×2 0.68174183 185.79932130 186.48106313
b2 4×3×2 0.62852456 193.93393802 194.56246258
b3 4×3×2 0.40023107 195.59557611 195.99580718
stress -0.0901 -0.0340 -0.0568 -0.8008 -0.0499 -0.0105
O1 -0.05688 -0.09405 0.09329
O2 0.07070 0.07598 0.06203
O3 0.02520 -0.08272 0.00236
O4 -0.00218 0.14477 -0.00137
O5 -0.05677 -0.09324 0.07467
O6 0.09204 0.09868 0.06697
O7 0.01211 -0.18531 0.00271
O8 0.00231 0.13573 0.00217
O9 -0.07025 -0.04301 0.03329
O10 0.04603 0.07591 0.07312
O11 0.04152 -0.12902 -0.02957
O12 -0.06779 0.14906 -0.05494
Al1 0.04287 0.21126 -0.18952
Al2 -0.00693 -0.19461 0.02330
Al3 -0.01956 0.18384 0.03378
Al4 -0.03223 -0.25137 -0.20977
Al5 -0.01065 0.18346 -0.28495
Al6 -0.01577 -0.18739 -0.00443
Al7 0.03594 0.20168 -0.06255
Al8 -0.04391 -0.23147 -0.21996
Al9 0.04062 0.25480 -0.20039
Al10 0.04306 -0.15954 0.10421
Al11 -0.03768 0.18139 0.07527
Al12 -0.02913 -0.31517 -0.15192
S1 0.02387 0.01665 0.03790
S2 -0.04131 0.01959 0.10295
S3 -0.02027 -0.03136 0.15103
S4 0.01905 -0.00626 -0.04135
S5 -0.01542 0.02169 0.01497
S6 0.12325 0.02083 0.25380
S7 0.02654 -0.04482 0.13413
S8 0.01943 -0.03908 0.06787
S9 -0.12502 0.08212 -0.13866
S10 0.01487 0.02664 0.13257
S11 -0.03697 0.02507 0.09912
S12 -0.01042 -0.00718 -0.03948
Cl1 -0.00549 0.00440 0.01311
Cl2 -0.03649 -0.02568 0.04790
Cl3 0.00840 -0.00511 -0.02354
Cl4 0.03614 -0.01722 -0.02062
Cl5 0.03528 0.02657 -0.05805
Cl6 -0.03429 0.01713 0.01302
Cl7 0.04707 0.00611 0.00787
Cl8 0.00480 0.07650 -0.01627
Cl9 -0.00557 -0.07726 0.01265
Cl10 -0.04906 -0.00318 -0.01041
Cl11 -0.01687 -0.03190 -0.00846
Cl12 0.01605 0.02684 0.00246
Ca1 -0.03014 -0.05490 0.03857
Ca2 0.00115 -0.09023 -0.00388
Ca3 0.06231 0.00632 -0.03489
Ca4 -0.06327 -0.00508 0.04793
Ca5 -0.01990 0.09981 -0.03726
Ca6 0.00539 -0.03832 0.00819
Ca7 0.00642 -0.01330 0.01436
Ca8 0.03409 0.05414 -0.03342
Ca9 -0.00093 0.04274 -0.00659
Ca10 0.02616 -0.11030 0.04200
Ca11 0.00280 0.08181 0.00273
Ca12 -0.00429 0.01649 -0.01004

strain xz +2%
b1 4×3×2 0.68292167 185.79932130 186.48224297
b2 4×3×2 0.62753305 193.93393802 194.56147107
b3 4×3×2 0.39965207 195.59557611 195.99522818
stress 0.0080 -0.0045 -0.0035 0.0436 0.8671 0.0903
O1 -0.07438 0.03429 -0.00808
O2 0.12138 -0.04631 -0.00974
O3 -0.09882 -0.03824 0.08923
O4 0.09101 0.02254 0.03900
O5 -0.13699 0.03830 -0.02217
O6 0.12806 -0.07363 -0.05015
O7 -0.12522 -0.02387 0.06498
O8 0.05252 0.01367 0.06389
O9 -0.16002 0.05039 -0.00109
O10 0.12795 -0.03314 -0.02214
O11 -0.08769 -0.05945 0.07197
O12 0.09332 0.08380 0.07672
Al1 -0.20199 -0.00796 -0.01929
Al2 0.32757 0.03609 -0.15910
Al3 -0.23130 -0.01712 -0.21975
Al4 0.15347 -0.00290 0.10773
Al5 -0.14332 0.03558 0.13648
Al6 0.21976 0.05697 -0.22250
Al7 -0.26692 -0.07254 -0.19958
Al8 0.21524 0.01287 -0.02266
Al9 -0.19124 -0.00493 0.07628
Al10 0.18042 -0.00874 -0.30330
Al11 -0.27747 0.01032 -0.12555
Al12 0.21230 0.00012 0.04055
S1 -0.00238 -0.02571 0.06842
S2 0.03342 0.02366 0.03863
S3 -0.03992 0.03162 -0.10437
S4 -0.00852 -0.00694 0.18790
S5 0.00575 0.00026 0.18881
S6 0.04672 -0.13769 -0.13913
S7 0.00762 -0.01474 0.01941
S8 0.03219 -0.00930 0.09529
S9 0.05828 0.11552 0.24131
S10 0.04862 -0.01952 -0.07465
S11 -0.08182 0.04594 0.02399
S12 -0.02434 0.01036 0.09599
Cl1 0.04173 0.00988 0.03113
Cl2 -0.03324 0.03540 -0.03666
Cl3 -0.03720 -0.01221 -0.03176
Cl4 0.02833 -0.03706 -0.02444
Cl5 0.03428 -0.03248 0.03788
Cl6 -0.02356 0.03588 0.02131
Cl7 -0.03586 -0.05029 -0.06523
Cl8 -0.04472 -0.00395 0.02323
Cl9 0.04397 0.00652 -0.02905
Cl10 0.03002 0.05058 0.06431
Cl11 0.00353 0.01283 -0.04048
Cl12 -0.00578 -0.01466 0.03830
Ca1 -0.04685 0.02146 -0.01097
Ca2 0.01012 -0.00629 -0.02878
Ca3 -0.02094 -0.04901 0.00058
Ca4 0.01778 0.05196 0.01007
Ca5 -0.01890 0.02805 0.00095
Ca6 0.07715 -0.00524 0.00632
Ca7 -0.04748 0.00413 0.00892
Ca8 0.04707 -0.02758 0.00819
Ca9 -0.07374 0.00579 -0.01100
Ca10 0.00946 -0.03363 -0.00655
Ca11 -0.01058 -0.00282 0.02294
Ca12 0.05219 -0.00686 -0.01258

strain xz -2%
b1 4×3×2 0.67821177 185.79932130 186.47753307
b2 4×3×2 0.62652548 193.93393802 194.56046350
b3 4×3×2 0.39486846 195.59557611 195.99044457
stress -0.0621 -0.0284 -0.0551 -0.0540 -0.8699 -0.0921
O1 0.06798 -0.03492 0.01427
O2 -0.12872 0.04133 0.00542
O3 0.08262 0.04034 -0.08187
O4 -0.10633 -0.02310 -0.05432
O5 0.12803 -0.04144 0.02510
O6 -0.12847 0.06638 0.04506
O7 0.10172 0.02547 -0.04859
O8 -0.07234 -0.01948 -0.08145
O9 0.15473 -0.05794 0.00873
O10 -0.13304 0.02679 0.01697
O11 0.07013 0.05245 -0.05908
O12 -0.11613 -0.08678 -0.08550
Al1 0.20324 0.01482 0.02258
Al2 -0.31252 -0.03061 0.14858
Al3 0.24998 0.02151 0.22734
Al4 -0.14978 0.00392 -0.10311
Al5 0.14672 -0.03795 -0.14839
Al6 -0.19663 -0.05592 0.22309
Al7 0.29662 0.07237 0.20296
Al8 -0.20860 -0.00258 0.02539
Al9 0.19718 0.01028 -0.07633
Al10 -0.14486 0.01102 0.30891
Al11 0.29211 -0.00401 0.13799
Al12 -0.20648 0.00466 -0.03989
S1 0.00669 0.03064 -0.07030
S2 -0.03787 -0.02730 -0.04213
S3 0.04487 -0.02770 0.10971
S4 0.00180 0.00249 -0.18506
S5 -0.01460 0.00218 -0.19267
S6 -0.04224 0.13794 0.14074
S7 -0.00626 0.01030 -0.01705
S8 -0.02922 0.00496 -0.09113
S9 -0.07321 -0.12010 -0.26187
S10 -0.04308 0.01668 0.06897
S11 0.07682 -0.04275 -0.01793
S12 0.02324 -0.00783 -0.09522
Cl1 -0.04307 -0.00854 -0.03955
Cl2 0.03414 -0.03415 0.04672
Cl3 0.03770 0.01176 0.04123
Cl4 -0.02815 0.03379 0.02430
Cl5 -0.03618 0.03153 -0.04794
Cl6 0.02450 -0.03457 -0.01986
Cl7 0.04260 0.05333 0.06385
Cl8 0.04353 0.00527 -0.02001
Cl9 -0.04197 -0.00637 0.02103
Cl10 -0.03745 -0.05360 -0.06330
Cl11 -0.00061 -0.01536 0.04245
Cl12 0.00355 0.01799 -0.04086
Ca1 0.04937 -0.01724 0.01901
Ca2 -0.00986 0.00411 0.03627
Ca3 0.02381 0.05280 -0.00415
Ca4 -0.02221 -0.05389 -0.00821
Ca5 0.02330 -0.03209 -0.00504
Ca6 -0.07277 0.00561 -0.00610
Ca7 0.04657 -0.00401 -0.00501
Ca8 -0.05182 0.02175 -0.01773
Ca9 0.07048 -0.00306 0.01137
Ca10 -0.00966 0.03541 0.01165
Ca11 0.01101 0.00644 -0.02996
Ca12 -0.05093 0.00696 0.00990

strain xy +2%
b1 4×3×2 0.68739315 185.79932130 186.48671444
b2 4×3×2 0.61821079 193.93393802 194.55214881
b3 4×3×2 0.39728350 195.59557611 195.99285961
stress -0.1247 -0.0923 0.0325 0.0078 0.0898 0.9988
O1 0.23208 -0.14995 0.06661
O2 0.20329 -0.15017 -0.05996
O3 0.11112 -0.25941 -0.05971
O4 0.05773 -0.16465 0.02851
O5 0.17600 -0.14901 0.06517
O6 0.19232 -0.13438 -0.08712
O7 0.08767 -0.19210 -0.02147
O8 0.07934 -0.20902 0.02474
O9 0.15823 -0.12095 0.06286
O10 0.16015 -0.10681 -0.04675
O11 0.09995 -0.19876 -0.06495
O12 0.11429 -0.24065 0.08218
Al1 -0.15342 0.18429 -0.00613
Al2 -0.11679 0.15197 -0.00289
Al3 -0.08539 0.17966 0.01430
Al4 -0.11684 0.08282 -0.01304
Al5 -0.15172 0.12991 0.01506
Al6 -0.16051 0.21851 0.02712
Al7 -0.15428 0.19519 -0.04471
Al8 -0.11941 0.13569 0.00066
Al9 -0.12009 0.14403 -0.00689
Al10 -0.12114 0.21008 -0.02544
Al11 -0.12624 0.15227 0.04651
Al12 -0.13388 0.19580 0.01034
S1 -0.07430 0.05095 -0.02884
S2 0.04966 -0.03245 0.03415
S3 -0.06253 0.05344 0.03413
S4 0.04410 -0.03716 -0.01686
S5 -0.02754 -0.03120 0.01123
S6 -0.03709 0.00404 -0.13773
S7 -0.03385 -0.02626 -0.02262
S8 0.00556 0.08058 -0.01711
S9 0.03369 -0.00925 0.12645
S10 0.00318 0.04771 -0.02326
S11 -0.04176 -0.05720 0.04784
S12 0.00018 0.04388 0.01383
Cl1 -0.03348 0.02256 0.00301
Cl2 -0.03304 -0.00302 0.03366
Cl3 0.03581 -0.02315 -0.00094
Cl4 0.03193 -0.03016 -0.03606
Cl5 0.03233 0.00726 -0.03124
Cl6 -0.03072 0.02727 0.03444
Cl7 -0.00980 -0.01562 -0.04880
Cl8 -0.02616 -0.04594 -0.00147
Cl9 0.02878 0.04434 -0.00016
Cl10 0.00879 0.01639 0.04659
Cl11 0.01111 0.00007 0.00561
Cl12 -0.01535 -0.00004 -0.00685
Ca1 0.00862 0.01437 0.01823
Ca2 0.02221 -0.00386 -0.00957
Ca3 0.02357 0.01663 -0.03769
Ca4 -0.02544 -0.01452 0.03795
Ca5 -0.01200 -0.04646 0.02980
Ca6 0.03287 0.02736 -0.00725
Ca7 0.00893 0.03071 -0.01376
Ca8 -0.00514 -0.01449 -0.02501
Ca9 -0.03969 -0.02811 0.00641
Ca10 0.03507 0.05449 -0.03646
Ca11 -0.01573 0.00597 0.00159
Ca12 -0.00519 -0.03350 0.01176

strain xy -2%
b1 4×3×2 0.67302922 185.79932130 186.47235051
b2 4×3×2 0.63601498 193.93393802 194.56995301
b3 4×3×2 0.39724967 195.59557611 195.99282578
stress 0.0618 0.0271 -0.0660 -0.0117 -0.0924 -1.0007
O1 -0.22326 0.13272 -0.06023
O2 -0.18816 0.13267 0.05455
O3 -0.08791 0.25587 0.04587
O4 -0.04276 0.16273 -0.02147
O5 -0.16763 0.13533 -0.06304
O6 -0.18447 0.12199 0.08078
O7 -0.07852 0.18977 0.01864
O8 -0.06594 0.20346 -0.01978
O9 -0.14942 0.10895 -0.05544
O10 -0.15365 0.09385 0.04050
O11 -0.08390 0.18903 0.05740
O12 -0.10324 0.23628 -0.07367
Al1 0.13830 -0.16360 0.01766
Al2 0.09717 -0.14768 -0.00995
Al3 0.06623 -0.18077 -0.00294
Al4 0.11781 -0.07045 0.00634
Al5 0.14956 -0.11628 -0.01284
Al6 0.14009 -0.20881 -0.03211
Al7 0.14125 -0.18850 0.05598
Al8 0.11471 -0.11567 -0.00921
Al9 0.11283 -0.12833 0.01760
Al10 0.10359 -0.21139 0.02039
Al11 0.10702 -0.14721 -0.03573
Al12 0.12636 -0.18121 -0.02048
S1 0.07053 -0.04470 0.03313
S2 -0.04613 0.02723 -0.04034
S3 0.05580 -0.05134 -0.02995
S4 -0.03604 0.03339 0.01305
S5 0.03092 0.02969 -0.00888
S6 0.03966 -0.00203 0.13563
S7 0.03583 0.02243 0.02770
S8 -0.01110 -0.08559 0.01465
S9 -0.03449 0.00407 -0.12699
S10 -0.00789 -0.04867 0.02037
S11 0.04667 0.05896 -0.04209
S12 -0.00287 -0.04285 -0.01751
Cl1 0.03240 -0.02047 -0.00140
Cl2 0.03058 0.00675 -0.03016
Cl3 -0.03521 0.02226 0.00079
Cl4 -0.03404 0.02669 0.03883
Cl5 -0.03063 -0.01052 0.02812
Cl6 0.03413 -0.02571 -0.03565
Cl7 0.00973 0.01835 0.04605
Cl8 0.03208 0.04922 0.00403
Cl9 -0.03360 -0.04606 -0.00718
Cl10 -0.00957 -0.01940 -0.04470
Cl11 -0.01678 -0.00371 -0.00635
Cl12 0.02187 0.00462 0.00723
Ca1 -0.00901 -0.01580 -0.02761
Ca2 -0.02145 0.00044 -0.00020
Ca3 -0.02086 -0.01285 0.03515
Ca4 0.02134 0.01275 -0.03722
Ca5 0.01458 0.04665 -0.01813
Ca6 -0.03092 -0.02374 0.00011
Ca7 -0.01190 -0.03257 0.01232
Ca8 0.00285 0.01418 0.03223
Ca9 0.03954 0.02840 0.00177
Ca10 -0.03529 -0.05692 0.02665
Ca11 0.01492 -0.00126 0.00765
Ca12 0.00823 0.03531 -0.00994
```

A change of one cycle is a polarisation of one electron's charge times that vector over the volume. For the strain xy the phases change by 0.01436, -0.01780, 0.00003 over 4%. Multiplying by the unstrained vectors, dividing by 1258.97 Å³ and by the strain, and taking 1 e/Å² as 16.022 C/m² gives 0.047, -0.063, 0.000 C/m² along x, y and z. Here and below a 3×6 matrix has the polarisation along x, y and z as rows and the strains xx, yy, zz, yz, xz and xy as columns. With the atoms held, and averaged over the symmetry, the piezoelectric tensor e in C/m² is:

```
 0.018  -0.062   0.024   0.000   0.007   0.047
 0.045   0.002  -0.026  -0.007   0.000  -0.063
 0.004  -0.004   0.000  -0.029   0.023   0.000
```

Real atoms don't stay put. The strain's forces on them, Λ, shift them by Φ⁻¹Λ, where Φ is the force constants, and the Born charges turn those shifts into a polarisation. The shifts, in Å for a strain of 1, are the following for one atom of each site, along x, y and z:

| Site | xx | yy | zz | yz | xz | xy |
| --- | --- | --- | --- | --- | --- | --- |
| O1 | -0.02 1.17 0.29 | -0.85 1.53 1.43 | -0.10 0.69 0.72 | 0.08 0.55 0.03 | 0.49 0.01 0.10 | 0.57 -0.88 -0.43 |
| O2 | -0.82 1.11 0.10 | -0.49 1.22 -0.91 | -0.24 0.60 -0.03 | -0.13 -0.16 0.37 | -0.06 -0.05 -0.30 | 0.75 -0.77 0.10 |
| O3 | -1.46 0.98 -0.54 | -0.94 1.03 -1.24 | -0.66 0.29 -0.56 | -0.15 -0.39 -0.13 | -0.38 -0.03 0.05 | 0.77 -0.95 0.48 |
| O4 | -0.46 0.51 0.43 | -0.92 0.69 0.63 | -0.36 0.28 -0.30 | -0.01 0.08 -0.03 | 0.35 0.06 -0.24 | 0.59 -0.70 -0.42 |
| O5 | -0.79 0.99 1.16 | -0.69 1.22 1.02 | -0.25 0.49 1.11 | -0.02 0.31 0.22 | 0.21 0.05 -0.37 | 0.84 -0.82 -0.16 |
| O6 | -0.14 0.76 -1.14 | -0.73 1.08 -0.67 | -0.19 0.35 -0.80 | -0.08 -0.15 -0.10 | -0.13 -0.04 0.17 | 0.37 -0.77 -0.03 |
| O7 | -0.32 0.72 -0.71 | -0.94 1.08 -0.09 | -0.32 0.33 -0.39 | -0.04 0.09 0.05 | -0.07 -0.05 -0.17 | 0.56 -0.69 -0.33 |
| O8 | -0.84 0.76 0.49 | -1.00 1.02 -0.43 | -0.40 0.35 0.70 | -0.05 0.25 0.05 | 0.29 -0.03 0.08 | 0.80 -0.87 -0.13 |
| O9 | -0.29 0.72 0.52 | -0.66 1.12 0.81 | -0.17 0.43 0.19 | -0.03 0.15 -0.05 | 0.05 0.14 0.05 | 0.31 -0.68 0.34 |
| O10 | -0.54 0.88 -0.13 | -0.71 1.02 -0.51 | -0.24 0.35 -0.37 | -0.08 -0.28 0.07 | -0.14 0.01 -0.12 | 0.74 -0.90 0.08 |
| O11 | -0.66 0.73 -0.85 | -1.00 0.78 -0.41 | -0.41 0.28 -0.72 | -0.12 -0.13 -0.09 | -0.20 -0.01 0.20 | 0.63 -0.75 0.01 |
| O12 | -0.58 0.82 1.02 | -0.81 0.93 0.17 | -0.33 0.34 0.51 | -0.01 0.15 0.20 | 0.24 0.20 -0.09 | 0.58 -0.71 0.58 |
| Al1 | -1.67 0.39 -0.14 | -0.25 0.45 -0.75 | -0.22 0.67 -0.51 | 0.00 -0.72 0.24 | -0.73 0.01 -0.01 | 0.27 -0.37 0.29 |
| Al2 | -0.19 0.31 0.80 | -0.04 1.31 0.95 | -0.33 0.07 0.26 | -0.10 0.68 -0.14 | 0.79 0.05 -0.32 | 0.19 -0.13 -0.35 |
| Al3 | -0.43 0.60 -0.84 | 0.06 1.83 -1.61 | -0.34 0.13 -0.36 | -0.05 -0.75 -0.04 | -0.73 0.03 -0.07 | 0.40 -0.32 0.14 |
| Al4 | -0.86 0.10 0.50 | -0.54 0.30 1.25 | -0.11 0.55 0.28 | 0.07 0.77 0.14 | 0.74 0.01 -0.06 | 0.01 -0.29 -0.20 |
| Al5 | -1.08 0.07 -1.02 | -0.59 0.61 -0.41 | -0.18 0.40 -0.77 | -0.08 -0.45 0.14 | -0.44 -0.12 0.04 | -0.11 -0.40 -0.49 |
| Al6 | -0.03 0.49 0.64 | -0.11 1.39 0.41 | -0.31 0.45 0.46 | 0.04 0.79 0.06 | 0.77 -0.05 0.09 | 0.19 -0.14 0.02 |
| Al7 | -0.49 0.85 -0.51 | 0.15 1.30 -1.05 | -0.37 0.53 -0.25 | -0.11 -0.44 0.19 | -0.49 -0.10 -0.24 | 0.48 0.04 -0.10 |
| Al8 | -1.77 0.15 1.60 | -0.68 0.59 0.59 | -0.36 0.49 1.32 | -0.09 0.86 0.43 | 0.90 -0.06 -0.23 | 0.39 -0.31 -0.02 |
| Al9 | -1.33 -0.16 -0.35 | -0.50 0.49 -0.81 | -0.21 0.16 -0.28 | -0.11 -0.72 0.12 | -0.66 0.11 -0.18 | 0.23 -0.27 -0.10 |
| Al10 | -0.35 0.65 1.52 | 0.30 1.51 -0.18 | -0.33 0.23 0.93 | -0.01 0.57 -0.07 | 0.64 0.18 -0.08 | 0.45 -0.04 0.51 |
| Al11 | 0.10 0.37 -1.50 | 0.01 1.31 -0.26 | -0.32 0.15 -1.25 | 0.01 -0.67 -0.11 | -0.82 0.02 -0.09 | 0.06 -0.06 -0.07 |
| Al12 | -1.30 -0.11 0.30 | -0.39 0.72 1.19 | -0.19 0.22 0.12 | -0.01 0.63 0.04 | 0.54 0.14 0.01 | -0.15 -0.45 0.43 |
| S1 | 1.61 -1.15 0.39 | 0.23 -0.62 0.71 | 0.28 -0.81 2.03 | -0.07 1.64 -0.24 | 1.20 0.10 -0.08 | -1.20 0.77 -0.20 |
| S2 | -0.83 0.35 0.02 | 0.52 -1.02 -0.35 | 0.10 0.23 -2.23 | 0.37 -1.77 0.08 | -1.05 -0.29 0.16 | 0.89 -0.48 0.43 |
| S3 | 1.49 -0.92 0.45 | 0.30 -0.57 1.23 | -0.25 -0.29 1.78 | 0.51 1.72 -0.03 | 1.16 0.34 -0.27 | -1.04 1.06 0.04 |
| S4 | -0.42 0.19 -0.82 | 0.05 -1.11 -1.66 | 0.77 -0.51 -1.64 | -0.45 -1.68 -0.17 | -1.32 -0.38 0.44 | 0.23 -0.46 0.10 |
| S5 | 0.87 -0.91 0.41 | 0.18 0.18 0.10 | 0.54 -0.06 2.02 | 0.49 1.65 -0.06 | 1.19 -0.13 0.62 | -0.75 -0.57 0.26 |
| S6 | -1.90 -0.75 -0.28 | -0.59 -2.73 1.08 | -0.97 -0.68 -1.69 | -0.76 -1.35 -0.10 | -1.17 -0.65 -0.01 | -0.77 0.07 -0.86 |
| S7 | 1.82 -1.48 0.66 | -0.39 -0.52 0.36 | 0.17 -0.63 2.65 | 0.28 1.58 -0.04 | 1.90 -0.30 -0.30 | -0.07 -0.42 -0.14 |
| S8 | 1.31 0.40 0.08 | 1.01 -1.15 -0.41 | 0.38 -0.23 -1.87 | -0.22 -1.23 0.03 | -0.94 -0.81 0.24 | 0.77 1.57 -0.17 |
| S9 | 3.45 0.02 -0.03 | 1.33 0.05 -0.70 | 1.11 0.15 1.78 | 0.63 1.14 -0.15 | 1.40 0.88 0.32 | -0.05 0.93 0.87 |
| S10 | -0.30 -0.24 -0.24 | 0.28 -1.89 -0.19 | -0.10 -0.66 -1.90 | -0.40 -1.84 -0.11 | -1.17 0.34 -0.42 | 0.06 1.30 -0.48 |
| S11 | -0.40 -1.37 -0.07 | -0.40 -0.78 0.80 | -0.04 -0.45 1.96 | 0.44 1.35 -0.18 | 0.92 0.90 0.05 | -1.22 -0.68 0.39 |
| S12 | -0.36 0.49 -1.52 | 0.56 -0.86 -0.29 | -0.05 0.13 -3.11 | -0.22 -1.44 0.00 | -2.06 0.22 0.11 | -0.67 1.01 -0.04 |
| Cl1 | 0.62 -2.46 1.57 | 0.36 -0.55 1.15 | -0.27 -2.93 3.47 | -0.15 0.95 -0.16 | 3.30 1.52 0.44 | -0.66 0.71 -0.27 |
| Cl2 | -0.41 -0.36 -1.06 | -1.29 -4.19 -1.22 | -0.19 -1.10 -3.28 | 0.41 -0.21 -1.04 | -1.51 1.10 0.11 | -0.79 0.47 0.29 |
| Cl3 | 0.32 2.26 -1.60 | 0.84 -0.58 -0.57 | 0.67 2.63 -3.56 | 0.16 -1.07 0.18 | -3.52 -1.66 -0.45 | 0.16 0.08 0.12 |
| Cl4 | 1.58 0.30 0.86 | -1.99 -1.23 -1.28 | 2.42 0.36 2.35 | -1.44 -0.23 -0.08 | 1.86 -0.09 -0.17 | 0.69 -0.09 -0.37 |
| Cl5 | 1.11 -0.42 1.01 | 2.03 3.33 1.10 | 0.64 0.71 3.18 | -0.35 0.12 1.01 | 1.35 -1.20 0.13 | 0.29 0.29 -0.28 |
| Cl6 | -0.74 -0.98 -0.78 | 2.82 0.22 0.98 | -1.60 -0.56 -1.72 | 1.21 0.16 -0.09 | -1.56 0.11 0.67 | -1.15 0.83 0.46 |
| Cl7 | -2.47 -2.95 0.96 | 1.91 0.88 -0.72 | -3.00 -3.39 3.46 | -0.66 0.54 -0.16 | -1.54 -4.93 0.33 | -0.70 -0.11 -0.30 |
| Cl8 | -1.82 -0.05 -2.24 | -1.33 -2.44 -3.05 | -0.41 0.10 -4.78 | 0.32 -2.44 0.15 | -2.81 1.52 0.78 | -0.62 0.18 -0.62 |
| Cl9 | 2.82 -0.66 2.26 | 1.72 1.43 3.13 | 0.87 -0.48 4.71 | -0.22 2.38 -0.37 | 2.75 -1.53 -0.65 | 0.24 0.23 0.78 |
| Cl10 | 3.20 1.93 -1.08 | -0.52 -1.09 0.19 | 3.45 2.68 -3.31 | 0.50 -0.69 0.13 | 1.32 4.38 -0.10 | 0.09 0.73 0.29 |
| Cl11 | 0.45 -0.22 0.47 | -0.31 0.89 0.28 | -0.87 -0.30 2.69 | -0.12 2.13 -0.36 | 2.81 -0.90 -0.82 | -0.11 -0.06 0.07 |
| Cl12 | 0.53 -0.54 -0.88 | 1.18 -2.42 0.34 | 1.15 0.07 -2.63 | 0.15 -2.08 0.18 | -3.03 1.07 0.92 | -0.46 0.86 -0.19 |
| Ca1 | -0.79 -0.05 -1.26 | -0.39 -2.29 -0.50 | 0.25 -1.27 -2.32 | -0.42 -0.62 -0.85 | -2.06 2.16 -0.79 | -0.11 0.54 0.04 |
| Ca2 | 1.29 -0.36 -0.04 | 0.34 -0.46 2.33 | 0.25 0.04 2.12 | 0.51 2.54 0.28 | 1.81 0.59 -1.38 | -0.50 0.29 0.32 |
| Ca3 | 1.34 0.01 0.35 | -0.51 -1.53 0.78 | 1.17 1.17 0.19 | -0.69 0.41 0.48 | 1.70 -0.55 0.26 | 0.17 0.45 -0.32 |
| Ca4 | -0.77 -0.77 -0.34 | 1.65 0.68 -0.78 | -0.71 -1.53 -0.19 | 0.60 -0.46 -0.48 | -1.91 0.36 -0.29 | -0.74 0.24 0.22 |
| Ca5 | 0.43 0.56 -0.84 | 0.56 -1.98 -0.80 | 0.05 0.47 -1.82 | -0.08 -2.28 0.04 | -2.19 -0.49 0.12 | 0.06 0.34 0.08 |
| Ca6 | 1.67 -0.74 1.01 | 0.57 -1.04 -0.12 | 0.34 -0.59 2.44 | 0.36 2.14 -0.61 | 2.18 -0.08 0.44 | -0.24 0.31 0.27 |
| Ca7 | -0.18 1.02 -2.13 | 0.97 -0.81 -0.80 | 0.31 0.79 -3.56 | -0.07 -1.59 0.24 | -2.02 0.78 -0.28 | 0.19 1.06 -0.46 |
| Ca8 | 1.52 -0.59 1.49 | 0.78 1.51 -0.02 | 0.23 0.86 2.35 | 0.48 0.48 0.84 | 2.02 -2.21 0.92 | -0.51 0.16 -0.22 |
| Ca9 | -0.74 0.03 -1.39 | 0.07 -0.48 -0.32 | -0.25 -0.01 -2.50 | -0.10 -2.28 0.83 | -2.53 0.08 -0.74 | -0.60 0.25 -0.22 |
| Ca10 | 0.57 -1.17 0.70 | 0.00 -0.07 1.68 | 0.19 -1.02 1.71 | 0.30 2.32 -0.13 | 2.18 0.39 -0.24 | -0.18 0.55 -0.52 |
| Ca11 | -0.48 -0.48 -0.04 | 0.00 -1.37 -2.13 | 0.27 -0.60 -2.22 | -0.40 -2.50 -0.41 | -1.74 -0.42 1.33 | -0.02 0.42 -0.29 |
| Ca12 | 0.94 -1.82 2.32 | -0.26 0.06 0.57 | 0.02 -1.15 3.41 | 0.17 1.53 -0.26 | 1.92 -0.72 0.38 | -0.59 -0.66 0.77 |

They add this to e, in C/m²:

```
-0.207   0.130  -0.057   0.006  -0.010  -0.080
-0.092   0.162   0.068   0.009   0.005   0.126
 0.031  -0.033  -0.015   0.068  -0.079  -0.009
```

So the whole tensor is:

```
-0.189   0.068  -0.033   0.006  -0.003  -0.032
-0.046   0.164   0.042   0.002   0.005   0.063
 0.035  -0.037  -0.015   0.039  -0.056  -0.009
```

Its largest entry has a size of 0.19 ± 0.01 C/m². Worked out again, it changes by 0.005 with the Born charges raised by the program's estimate of their error.

The same shifts lower the elastic constants by ΛᵀΦ⁻¹Λ/V, from a mean of 149.2 GPa for C₁₁, C₂₂ and C₃₃ with the atoms held to 80.1. At zero field, in GPa, they are:

```
95.9  23.7  15.6   1.8  -2.5  -3.0
23.7  91.5  19.8   2.0   1.6   0.6
15.6  19.8  52.8   0.4   0.0   1.6
 1.8   2.0   0.4  13.5  -0.5  -0.1
-2.5   1.6   0.0  -0.5  11.6   1.4
-3.0   0.6   1.6  -0.1   1.4  28.7
```

The response to a stress is d = e C⁻¹, in pC/N:

```
-2.33   1.46  -0.44   0.48  -0.82  -1.33
-0.96   1.97   0.27  -0.03  -0.26   2.04
 0.33  -0.42  -0.25   2.76  -4.54  -0.01
```

Over all directions, the largest longitudinal coefficient, the charge on two faces for a force across them, is 2.9 ± 0.1 pC/N, along (-0.77, -0.01, -0.64). Worked out again, it changes by 0.02 with every frequency raised by 0.08%, as the tests moved the first frozen mode, with its noise added in quadrature; by 0.10 with the Born charges raised by the program's estimate of their error. In quadrature those give 0.10. The strained cells' mesh, cutoff and step weren't tested, and aren't in these error bars. In Kelvin's form, which doubles the shear constants, the lowest eigenvalue of the elastic constants is 22.5 GPa.

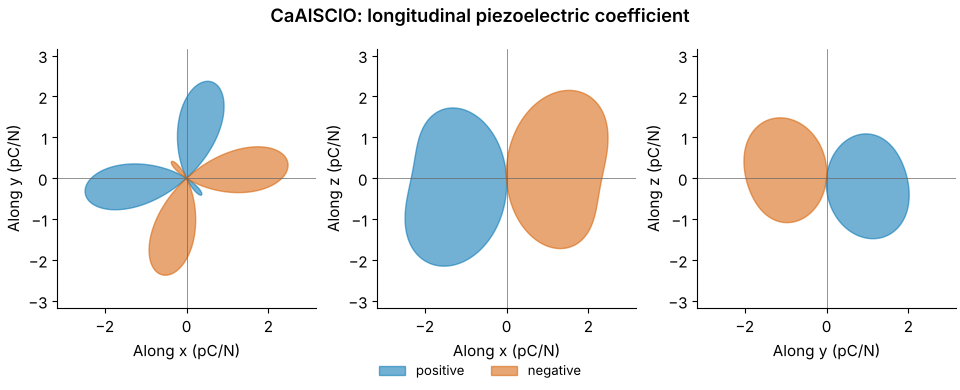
The longitudinal piezoelectric coefficient of polymorph S2 of CaAlSClO in the three Cartesian planes. The distance from the centre is its size along that direction, and the colour its sign. A plane that looks empty has almost none.

## Polarisation

The point group 1 is polar. No atom is more than 0.41 Å from a centrosymmetric arrangement in the same cell. The Born charges times the shifts from it, over the volume, give a polarisation of about 26.4 µC/cm², along (0.67, -0.74, -0.01). That is a linear estimate, with no Berry phase along the path and no barrier, so it doesn't show that a field could reverse it.

## Second harmonics

Third-order perturbation theory in r²SCAN gives the electrons' static second-order susceptibility, half of which is the second-harmonic tensor. In pm/V, with the harmonic's polarisation as rows and the pump's pairs xx, yy, zz, yz, xz and xy as columns, it returned the susceptibility:

```
 1.8494  -0.1849   0.1373   0.0104  -0.0661   0.0534
 0.0534  -1.5503  -0.1349   0.0947   0.0104  -0.1849
-0.0661   0.0947  -0.0937  -0.1349   0.1373   0.0104
```

Halved and averaged over the symmetry, that is:

```
 0.925  -0.092   0.069   0.005  -0.033   0.027
 0.027  -0.775  -0.067   0.047   0.005  -0.092
-0.033   0.047  -0.047  -0.067   0.069   0.005
```

The largest static second-harmonic coefficient is d₁₁ = 0.92 ± 0.05 pm/V, and the root mean square for a powder is 0.522. That error bar is the program's own bound. These are the limits at long wavelength. The indices' dispersion, which decides whether the phases can be matched, isn't included.

The error bars are numerical, and rounded up. They leave out the functional's own error, which is usually the larger, and all effects of temperature.

```
Our DFT code, r²SCAN+rVV10, the stress and forces of a strained cell: 60 atoms (P1 at rest), 4×3×2 k-points, 500 eV, 16 s (median of 12 runs) on one NVIDIA GB200 GPU
```

## Limits

All values are at 0 K, for a single domain.
